# Bound pairs of defects: LiErAlPbBr9, polymorph F1

The nominal charges in LiErAlPbBr9 are Li +1, Er +3, Al +3, Pb +2 and Br -1.

Defects of opposite charge attract, and two antisites that undo each other can sit side by side. So the cheapest neutral exchanges or pairs of vacancies were put in one cell and relaxed, the first on its chosen site and the second on the nearest site of its kind. A vacancy near its own interstitial wasn't tried. Such a pair may heal, but where it doesn't it can be much cheaper than the two apart. Such a cell is neutral, but its dipole still meets its images. That is taken away as for two point charges, of the size that the two have when apart, in the static permittivity, and half of it joins the error bar, taken at their nominal charges if those are larger.

The supercell of 78 atoms, the settings of VASP's r²SCAN+rVV10, the formation energy and the crystal's chemical potentials are those of the native point defects. There the perfect cell's energy was −1417.5977 eV, and HSE06's band edges gave E_v = −0.732 eV and a gap of 4.70 eV.

## The Li-on-Pb antisite with the Pb-on-Li antisite

The two sites are 7.21 Å apart in the perfect crystal. VASP printed this energy after each step of the relaxation, in eV, and then these last iterations.

```
   1 F= -.14151734E+04 E0= -.14151734E+04  d E =-.549320E-37
   1 F= -.14167240E+04 E0= -.14167240E+04  d E =-.141672E+04
   2 F= -.14169106E+04 E0= -.14169106E+04  d E =-.141691E+04
   3 F= -.14169919E+04 E0= -.14169919E+04  d E =-.141699E+04
   4 F= -.14170386E+04 E0= -.14170386E+04  d E =-.141704E+04
   5 F= -.14170656E+04 E0= -.14170656E+04  d E =-.141707E+04
   6 F= -.14170799E+04 E0= -.14170799E+04  d E =-.141708E+04
   7 F= -.14170869E+04 E0= -.14170869E+04  d E =-.141709E+04
   8 F= -.14170914E+04 E0= -.14170914E+04  d E =-.141709E+04
   9 F= -.14170940E+04 E0= -.14170940E+04  d E =-.141709E+04
   1 F= -.14170956E+04 E0= -.14170956E+04  d E =-.299689E-24
   1 F= -.14170041E+04 E0= -.14170041E+04  d E =-.262060E-31
   1 F= -.14170953E+04 E0= -.14170953E+04  d E =-.113829E-27

       N       E                     dE             d eps       ncg     rms          rms(c)
...
DAV:   9    -0.141710081721E+04    0.88003E-02   -0.19485E-02  1008   0.524E-01    0.777E-01
DAV:  10    -0.141710046033E+04    0.35688E-03   -0.41521E-03   824   0.153E-01    0.667E-01
DAV:  11    -0.141709655991E+04    0.39004E-02   -0.41848E-03   848   0.194E-01    0.499E-01
DAV:  12    -0.141709444475E+04    0.21152E-02   -0.16713E-02   952   0.308E-01    0.301E-01
DAV:  13    -0.141709521763E+04   -0.77288E-03   -0.83223E-03   912   0.246E-01    0.130E-01
DAV:  14    -0.141709526482E+04   -0.47189E-04   -0.27388E-04   344   0.854E-02
   1 F= -.14170953E+04 E0= -.14170953E+04  d E =-.113829E-27

  free  energy   TOTEN  =     -1417.09526482 eV
  energy  without entropy=    -1417.09526482  energy(sigma->0) =    -1417.09526482
```

With the other k-point the same atoms gave this.

```
   1 F= -.14170663E+04 E0= -.14170663E+04  d E =-.935136E-23
```

Among the native defects, the two relaxed states gave these values.

| State | E_defect − E_perfect (eV) | Far atoms' constant (V) | E_corr (eV) | E_f against the pure elements, at E_F = 0 (eV) |
|---|---|---|---|---|
| Li-on-Pb antisite at −1 | 53.794 | 0.109 | 0.329 | 1.27 |
| Pb-on-Li antisite at +1 | −53.714 | −0.100 | 0.319 | −0.55 |

The pair's cell lies −1417.0953 − (−1417.5977) = 0.502 eV from the perfect one, and its largest force ended at 0.049 eV/Å. The relaxation and the second sampling of k took 44 min of wall time on 16 CPU cores. Far apart the two are cheapest at charges −1 and +1, where they cost (53.794) + (0.329) + (−53.714) + (0.319) = 0.728 eV, counting each one's difference and its correction. Two such point charges attract by 0.382 eV among their images and by 0.317 eV alone, so +0.065 eV is added to the pair's cell. Their binding energy is 0.728 − (0.568) = 0.16 ± 0.07 eV, where a positive value means that they attract. The error bar covers the k-points, the corrections and the three relaxations, and leaves out strain between images and the functional. An exchange adds and removes nothing, so the pair costs 0.57 eV under any conditions.

## The Al-on-Er antisite with the Er-on-Al antisite

The two sites are 6.66 Å apart in the perfect crystal. VASP printed this energy after each step of the relaxation, in eV, and then these last iterations.

```
   1 F= -.14122342E+04 E0= -.14122342E+04  d E =-.274345E-15
   1 F= -.14156592E+04 E0= -.14156592E+04  d E =-.141566E+04
   2 F= -.14158943E+04 E0= -.14158943E+04  d E =-.141589E+04
   3 F= -.14160815E+04 E0= -.14160815E+04  d E =-.141608E+04
   4 F= -.14160967E+04 E0= -.14160967E+04  d E =-.141610E+04
   5 F= -.14161102E+04 E0= -.14161102E+04  d E =-.141611E+04
   6 F= -.14161161E+04 E0= -.14161161E+04  d E =-.141612E+04
   7 F= -.14161234E+04 E0= -.14161234E+04  d E =-.141612E+04
   8 F= -.14161334E+04 E0= -.14161334E+04  d E =-.141613E+04
   9 F= -.14161404E+04 E0= -.14161404E+04  d E =-.141614E+04
  10 F= -.14161472E+04 E0= -.14161472E+04  d E =-.141615E+04
  11 F= -.14161565E+04 E0= -.14161565E+04  d E =-.141616E+04
  12 F= -.14161663E+04 E0= -.14161663E+04  d E =-.141617E+04
  13 F= -.14161688E+04 E0= -.14161688E+04  d E =-.141617E+04
  14 F= -.14161702E+04 E0= -.14161702E+04  d E =-.141617E+04
  15 F= -.14161697E+04 E0= -.14161697E+04  d E =-.141617E+04
  16 F= -.14161715E+04 E0= -.14161715E+04  d E =-.141617E+04
   1 F= -.14161697E+04 E0= -.14161697E+04  d E =-.472759E-20

       N       E                     dE             d eps       ncg     rms          rms(c)
...
DAV:   5    -0.141617310063E+04   -0.82976E-02   -0.10023E-01  1080   0.955E-01    0.894E-01
DAV:   6    -0.141617153083E+04    0.15698E-02   -0.79314E-03  1032   0.299E-01    0.320E-01
DAV:   7    -0.141616986268E+04    0.16682E-02   -0.16545E-02   872   0.289E-01    0.139E-01
DAV:   8    -0.141616992299E+04   -0.60307E-04   -0.34110E-03   808   0.197E-01    0.153E-01
DAV:   9    -0.141616972197E+04    0.20101E-03   -0.16446E-04   344   0.908E-02    0.875E-02
DAV:  10    -0.141616970797E+04    0.14005E-04   -0.10462E-03   456   0.103E-01
   1 F= -.14161697E+04 E0= -.14161697E+04  d E =-.472759E-20

  free  energy   TOTEN  =     -1416.16970797 eV
  energy  without entropy=    -1416.16970797  energy(sigma->0) =    -1416.16970797
```

With the other k-point the same atoms gave this.

```
   1 F= -.14161425E+04 E0= -.14161425E+04  d E =-.379341E-30
```

Among the native defects, the two relaxed states gave these values.

| State | E_defect − E_perfect (eV) | Far atoms' constant (V) | E_corr (eV) | E_f against the pure elements, at E_F = 0 (eV) |
|---|---|---|---|---|
| Al-on-Er antisite at 0 | 30.697 | 0.000 | 0.000 | 3.70 |
| Er-on-Al antisite at 0 | −29.378 | 0.000 | 0.000 | −2.38 |

The pair's cell lies −1416.1697 − (−1417.5977) = 1.428 eV from the perfect one, and its largest force ended at 0.055 eV/Å. The relaxation and the second sampling of k took 31 min of wall time on 16 CPU cores. Far apart the two are cheapest at charges 0 and 0, where they cost (30.697) + (0.000) + (−29.378) + (0.000) = 1.319 eV, counting each one's difference and its correction. Their binding energy is 1.319 − (1.428) = −0.11 ± 0.01 eV, where a positive value means that they attract. The error bar covers the k-points, the corrections and the three relaxations, and leaves out strain between images and the functional. An exchange adds and removes nothing, so the pair costs 1.43 eV under any conditions.

## The Br vacancy with the Li vacancy

The two sites are 2.65 Å apart in the perfect crystal. VASP printed this energy after each step of the relaxation, in eV, and then these last iterations.

```
   1 F= -.13973392E+04 E0= -.13973392E+04  d E =-.352215E-11
   1 F= -.13976762E+04 E0= -.13976762E+04  d E =-.139768E+04
   2 F= -.13977691E+04 E0= -.13977691E+04  d E =-.139777E+04
   3 F= -.13978221E+04 E0= -.13978221E+04  d E =-.139782E+04
   4 F= -.13978562E+04 E0= -.13978562E+04  d E =-.139786E+04
   5 F= -.13978704E+04 E0= -.13978704E+04  d E =-.139787E+04
   6 F= -.13978774E+04 E0= -.13978774E+04  d E =-.139788E+04
   7 F= -.13978824E+04 E0= -.13978824E+04  d E =-.139788E+04
   8 F= -.13978875E+04 E0= -.13978875E+04  d E =-.139789E+04
   9 F= -.13978903E+04 E0= -.13978903E+04  d E =-.139789E+04
  10 F= -.13978921E+04 E0= -.13978921E+04  d E =-.139789E+04
   1 F= -.13978907E+04 E0= -.13978907E+04  d E =-.614983E-30
   1 F= -.13978931E+04 E0= -.13978931E+04  d E =-.708153E-30

       N       E                     dE             d eps       ncg     rms          rms(c)
...
DAV:   7    -0.139789586331E+04    0.44068E-02   -0.60743E-02   864   0.521E-01    0.462E-01
DAV:   8    -0.139789561050E+04    0.25281E-03   -0.17307E-02   824   0.398E-01    0.694E-01
DAV:   9    -0.139789374644E+04    0.18641E-02   -0.34825E-03   840   0.160E-01    0.526E-01
DAV:  10    -0.139789351573E+04    0.23071E-03   -0.12139E-03   576   0.953E-02    0.402E-01
DAV:  11    -0.139789292393E+04    0.59180E-03   -0.40228E-03   856   0.148E-01    0.109E-01
DAV:  12    -0.139789306256E+04   -0.13863E-03   -0.13866E-03   568   0.108E-01
   1 F= -.13978931E+04 E0= -.13978931E+04  d E =-.708153E-30

  free  energy   TOTEN  =     -1397.89306256 eV
  energy  without entropy=    -1397.89306256  energy(sigma->0) =    -1397.89306256
```

With the other k-point the same atoms gave this.

```
   1 F= -.13978724E+04 E0= -.13978724E+04  d E =-.203448E-12
```

Among the native defects, the two relaxed states gave these values.

| State | E_defect − E_perfect (eV) | Far atoms' constant (V) | E_corr (eV) | E_f against the pure elements, at E_F = 0 (eV) |
|---|---|---|---|---|
| Br vacancy at +1 | 13.301 | 0.116 | 0.104 | −0.39 |
| Li vacancy at −1 | 6.641 | 0.029 | 0.249 | 5.30 |

The pair's cell lies −1397.8931 − (−1417.5977) = 19.705 eV from the perfect one, and its largest force ended at 0.017 eV/Å. The relaxation and the second sampling of k took 30 min of wall time on 16 CPU cores. Far apart the two are cheapest at charges +1 and −1, where they cost (13.301) + (0.104) + (6.641) + (0.249) = 20.295 eV, counting each one's difference and its correction. Two such point charges attract by 0.813 eV among their images and by 0.784 eV alone, so +0.029 eV is added to the pair's cell. Their binding energy is 20.295 − (19.733) = 0.56 ± 0.09 eV, where a positive value means that they attract. The error bar covers the k-points, the corrections and the three relaxations, and leaves out strain between images and the functional. With the removed atoms returned to their reservoirs, the pair costs 0.85 eV when Br-rich and 0.85 eV when Br-poor.

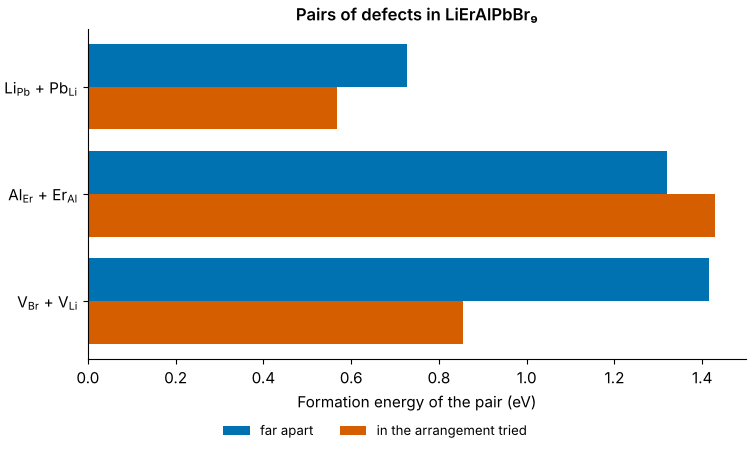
Each neutral pair's formation energy with its two defects far apart, and with the second on the nearest site of its kind to the first one's chosen site, which needn't be the closest pair in the crystal. The difference is their binding energy. A subscript is the site.

One arrangement of each pair was tried: the first defect on its chosen site, and the second on the nearest to that, which needn't be its own best. Another may bind more strongly.
